# Local structure and the atoms' vibrations: Mg3TeI10, polymorph S1

The nominal charges in Mg3TeI10 are Mg +2, Te +4 and I -1.

The phonons here are calculated in the learned interatomic potential that was used for the structure search.

Total scattering and X-ray absorption fine structure see distances between atoms, blurred by vibration. Neighbours tend to move together, so the blur is less than their separate motions would give. For two atoms joined by the unit vector d, the mean square relative displacement is σ² = d·U₁·d + d·U₂·d − 2⟨(d·u₁)(d·u₂)⟩, where U is an atom's own mean square displacement and the last term is summed over all the phonons with their phases.

## Polymorph S1

The phonons are the learned potential's, from a supercell of 168 atoms and a mesh of 12×8×6 wave vectors. Distances are those of its static structure, with no thermal expansion.

### Near contacts

Each row is a set of contacts that symmetry makes equal, in the first shell of its two elements. Two elements are listed if their shortest distance is within 1.25 times the larger of their nearest-neighbour distances. A shell ends at the widest gap in their distances that begins within 1.35 times the shortest. σ² is in Å². The last column is the share of the two atoms' separate motion at 300 K that their moving together removes.

| Pair | Length (Å) | In the primitive cell | σ² at 20 K | σ² at 100 K | σ² at 200 K | σ² at 300 K | σ² at 450 K | σ² at 600 K | Correlation |
| --- | --- | --- | --- | --- | --- | --- | --- | --- | --- |
| Mg–I | 2.863 | 2 | 0.0042 | 0.0054 | 0.0084 | 0.0118 | 0.0172 | 0.0227 | 73% |
| Mg–I | 2.898 | 4 | 0.0045 | 0.0058 | 0.0091 | 0.0129 | 0.0188 | 0.0248 | 68% |
| Mg–I | 2.899 | 2 | 0.0045 | 0.0058 | 0.0091 | 0.0129 | 0.0188 | 0.0248 | 68% |
| Mg–I | 2.901 | 4 | 0.0046 | 0.0059 | 0.0092 | 0.0130 | 0.0190 | 0.0250 | 66% |
| Mg–I | 2.901 | 2 | 0.0046 | 0.0059 | 0.0092 | 0.0130 | 0.0190 | 0.0251 | 66% |
| Mg–I | 2.904 | 2 | 0.0046 | 0.0059 | 0.0093 | 0.0132 | 0.0192 | 0.0254 | 67% |
| Mg–I | 2.904 | 2 | 0.0046 | 0.0059 | 0.0093 | 0.0132 | 0.0193 | 0.0255 | 67% |
| Mg–I | 2.904 | 2 | 0.0046 | 0.0059 | 0.0093 | 0.0132 | 0.0193 | 0.0255 | 66% |
| Mg–I | 2.913 | 2 | 0.0047 | 0.0061 | 0.0097 | 0.0137 | 0.0201 | 0.0265 | 65% |
| Mg–I | 2.914 | 2 | 0.0047 | 0.0061 | 0.0097 | 0.0138 | 0.0202 | 0.0267 | 66% |
| Mg–I | 2.914 | 2 | 0.0047 | 0.0061 | 0.0097 | 0.0137 | 0.0200 | 0.0264 | 65% |
| Mg–I | 2.916 | 2 | 0.0047 | 0.0062 | 0.0098 | 0.0140 | 0.0204 | 0.0270 | 66% |
| Mg–I | 2.918 | 2 | 0.0048 | 0.0063 | 0.0100 | 0.0141 | 0.0207 | 0.0273 | 64% |
| Mg–I | 2.919 | 2 | 0.0048 | 0.0063 | 0.0100 | 0.0142 | 0.0208 | 0.0274 | 65% |
| Mg–I | 2.920 | 2 | 0.0051 | 0.0071 | 0.0116 | 0.0166 | 0.0243 | 0.0322 | 68% |
| Mg–I | 2.921 | 2 | 0.0051 | 0.0071 | 0.0116 | 0.0166 | 0.0244 | 0.0323 | 67% |
| Te–I | 2.744 | 2 | 0.0015 | 0.0018 | 0.0028 | 0.0040 | 0.0058 | 0.0076 | 90% |
| Te–I | 2.744 | 2 | 0.0015 | 0.0018 | 0.0028 | 0.0040 | 0.0058 | 0.0076 | 90% |
| Te–I | 2.940 | 2 | 0.0020 | 0.0029 | 0.0050 | 0.0072 | 0.0106 | 0.0140 | 82% |
| Te–I | 2.940 | 2 | 0.0020 | 0.0029 | 0.0049 | 0.0072 | 0.0106 | 0.0140 | 83% |
| Te–I | 3.213 | 2 | 0.0026 | 0.0045 | 0.0081 | 0.0120 | 0.0178 | 0.0236 | 71% |
| Te–I | 3.214 | 2 | 0.0026 | 0.0045 | 0.0082 | 0.0120 | 0.0178 | 0.0237 | 71% |

Where a shell is narrow, a measurement sees its thermal σ² and the static variance of its lengths added together. By kind, and split at any gap of over 0.2 Å, these are:

| Pair | Contacts in the primitive cell | Mean length (Å) | Static variance (Å²) | Thermal σ² at 20 K (Å²) | At 300 K | Range of lengths (Å) | Range of σ² at 300 K |
| --- | --- | --- | --- | --- | --- | --- | --- |
| Mg–I | 36 | 2.906 | 0.0002 | 0.0047 | 0.0137 | 2.863 to 2.921 | 0.0118 to 0.0166 |
| Te–I from 2.74 Å | 8 | 2.842 | 0.0096 | 0.0018 | 0.0056 | 2.744 to 2.940 | 0.0040 to 0.0072 |
| Te–I from 3.21 Å | 4 | 3.213 | 0.0000 | 0.0026 | 0.0120 | 3.213 to 3.214 | 0.0120 to 0.0120 |

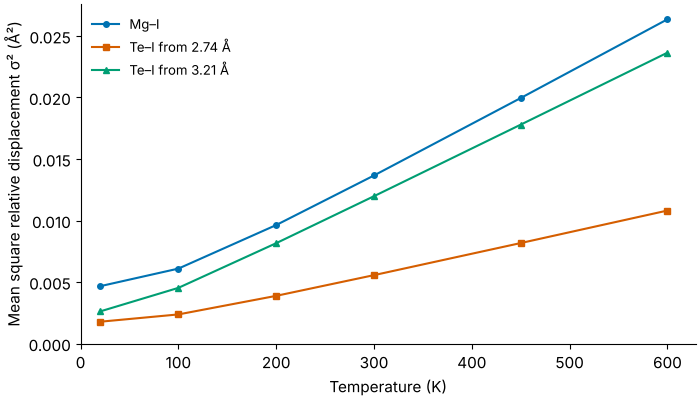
The mean σ² of each kind of near contact in S1. A stiff bond has a small value that rises slowly.

### Pair distribution

Every pair within 13.5 Å adds a Gaussian of variance σ² at its distance. With ρᵢⱼ(r) the pairs of two elements per Å and per atom, each counted from both of its atoms, ρ the atoms per Å³ and w an element's weight, G(r) = Σ wᵢ·wⱼ·ρᵢⱼ(r)/(⟨w⟩²·r) − 4πr·ρ. Here ρ = 1/36.095. For X-rays w is taken as the atomic number, and for neutrons it is the natural element's scattering length in pymatgen's table. At 300 K, in 1/Å²:

| r (Å) | X-rays | neutrons |
| --- | --- | --- |
| 1.20 | −0.42 | −0.42 |
| 1.30 | −0.45 | −0.45 |
| 1.40 | −0.49 | −0.49 |
| 1.50 | −0.52 | −0.52 |
| 1.60 | −0.56 | −0.56 |
| 1.70 | −0.59 | −0.59 |
| 1.80 | −0.63 | −0.63 |
| 1.90 | −0.66 | −0.66 |
| 2.00 | −0.70 | −0.70 |
| 2.10 | −0.73 | −0.73 |
| 2.20 | −0.77 | −0.77 |
| 2.30 | −0.80 | −0.80 |
| 2.40 | −0.84 | −0.84 |
| 2.50 | −0.87 | −0.86 |
| 2.60 | −0.80 | −0.74 |
| 2.70 | 0.04 | 0.33 |
| 2.80 | 0.50 | 1.71 |
| 2.90 | 0.61 | 2.47 |
| 3.00 | 0.21 | 1.48 |
| 3.10 | −0.46 | −0.08 |
| 3.20 | −0.61 | −0.64 |
| 3.30 | −0.82 | −0.89 |
| 3.40 | −1.08 | −1.10 |
| 3.50 | −1.19 | −1.20 |
| 3.60 | −1.19 | −1.21 |
| 3.70 | −1.03 | −1.11 |
| 3.80 | −0.43 | −0.67 |
| 3.90 | 1.18 | 0.55 |
| 4.00 | 3.76 | 2.58 |
| 4.10 | 5.61 | 4.09 |
| 4.20 | 5.01 | 3.70 |
| 4.30 | 2.76 | 1.92 |
| 4.40 | 0.66 | 0.19 |
| 4.50 | −0.59 | −0.82 |
| 4.60 | −1.14 | −1.24 |
| 4.70 | −1.30 | −1.31 |
| 4.80 | −1.26 | −1.10 |
| 4.90 | −1.08 | −0.66 |
| 5.00 | −0.88 | −0.20 |
| 5.10 | −0.82 | −0.10 |
| 5.20 | −0.96 | −0.41 |
| 5.30 | −1.17 | −0.81 |
| 5.40 | −1.32 | −1.01 |
| 5.50 | −1.26 | −0.93 |
| 5.60 | −0.88 | −0.65 |
| 5.70 | −0.22 | −0.25 |
| 5.80 | 0.38 | 0.00 |
| 5.90 | 0.35 | −0.18 |
| 6.00 | −0.30 | −0.74 |
| 6.10 | −0.97 | −1.22 |
| 6.20 | −1.24 | −1.29 |
| 6.30 | −1.10 | −0.80 |
| 6.40 | −0.67 | 0.11 |
| 6.50 | −0.22 | 0.92 |
| 6.60 | −0.02 | 1.04 |
| 6.70 | −0.04 | 0.58 |
| 6.80 | 0.06 | 0.23 |
| 6.90 | 0.74 | 0.57 |
| 7.00 | 2.18 | 1.63 |
| 7.10 | 3.66 | 2.72 |
| 7.20 | 3.97 | 2.85 |
| 7.30 | 2.76 | 1.77 |
| 7.40 | 0.86 | 0.17 |
| 7.50 | −0.71 | −1.11 |
| 7.60 | −1.47 | −1.73 |
| 7.70 | −1.49 | −1.73 |
| 7.80 | −1.10 | −1.33 |
| 7.90 | −0.66 | −0.79 |
| 8.00 | −0.33 | −0.27 |

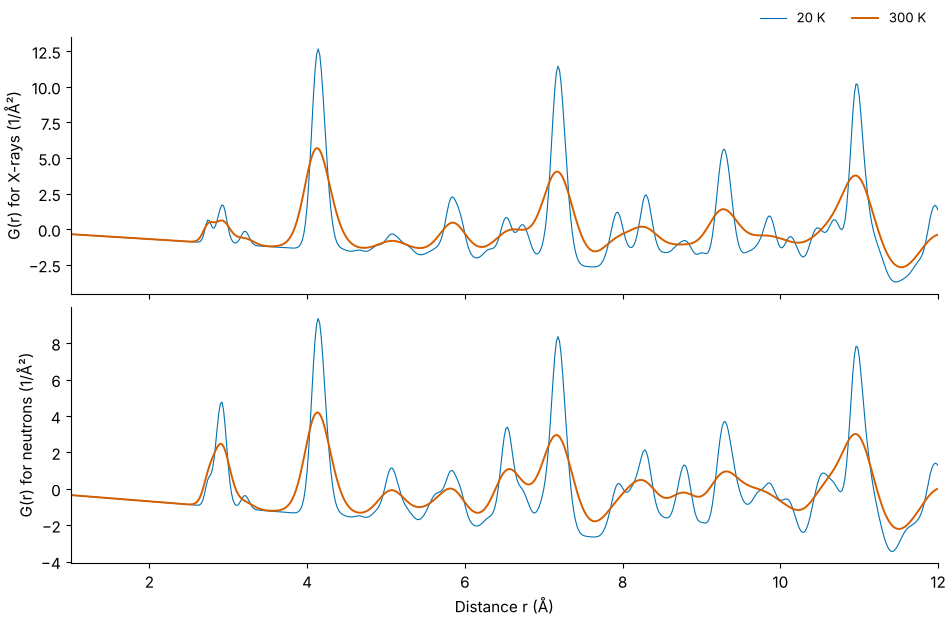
The reduced pair distribution function of S1 at 20 and 300 K, weighted for X-rays and for neutrons. The peaks' widths come from harmonic vibration alone, with no instrument's blur.

### Kinetic energies and isotopes

An atom's kinetic energy K is half of its share of every mode's energy, and its mean force constant is its mass times its mean square angular frequency. K exceeds the classical 3kT/2 by an amount that, when hot, goes as the force constant over the mass, so among one element's sites the stiffest draws the heavy isotopes most. Modes too soft to count elsewhere are given their classical energy here. For a nominal isotope one unit heavier than the element's mean mass m, whether or not it has one, ln β = (K/kT − 3/2)/(m + 1), to first order in the mass. For the first site below at 300 K that is (41.771/25.852 − 1.5)/(24.30 + 1) = 4.58×10⁻³. Between two phases at equilibrium the difference of their 1000 ln β is the vibrational part of the fractionation, per thousand. In the heaviest elements the nucleus's size matters more.

| Element | Atoms | Nearest neighbour (Å) | K at 20 K (meV) | K at 300 K | K at 600 K | Force constant (N/m) | 1000 ln β at 300 K | At 600 K |
| --- | --- | --- | --- | --- | --- | --- | --- | --- |
| Mg | 2 | 2.901 | 18.215 | 41.771 | 79.073 | 59 | 4.58 | 1.16 |
| Mg | 2 | 2.898 | 18.122 | 41.742 | 79.058 | 58 | 4.53 | 1.15 |
| Mg | 1 | 2.899 | 18.142 | 41.749 | 79.062 | 58 | 4.54 | 1.15 |
| Mg | 1 | 2.863 | 17.672 | 41.613 | 78.992 | 56 | 4.33 | 1.10 |
| Te | 2 | 2.744 | 11.489 | 40.142 | 78.244 | 140 | 0.41 | 0.10 |
| I | 2 | 2.898 | 7.738 | 39.365 | 77.851 | 59 | 0.18 | 0.04 |
| I | 2 | 2.914 | 7.531 | 39.327 | 77.832 | 56 | 0.17 | 0.04 |
| I | 2 | 2.744 | 6.852 | 39.317 | 77.827 | 55 | 0.16 | 0.04 |
| I | 2 | 2.744 | 6.849 | 39.317 | 77.827 | 55 | 0.16 | 0.04 |
| I | 2 | 2.921 | 7.075 | 39.280 | 77.808 | 51 | 0.15 | 0.04 |
| I | 2 | 2.863 | 7.280 | 39.279 | 77.808 | 51 | 0.15 | 0.04 |
| I | 2 | 2.920 | 7.073 | 39.280 | 77.808 | 51 | 0.15 | 0.04 |
| I | 2 | 2.904 | 7.684 | 39.354 | 77.845 | 58 | 0.17 | 0.04 |
| I | 2 | 2.913 | 7.528 | 39.327 | 77.832 | 56 | 0.17 | 0.04 |
| I | 2 | 2.899 | 7.733 | 39.363 | 77.850 | 59 | 0.18 | 0.04 |

## Limits

As a test, six supercells were drawn from the harmonic phonons' own distribution of displacements, with zero-point motion. This is the rms force that the harmonic constants miss in them, as a share of the whole, at the first of 100, 300 and 600 K where it passes 40%. A large share need not shift an element's mean frequency much.

| T (K) | All atoms of S1 | Mg | Te | I |
| --- | --- | --- | --- | --- |
| 600 | 43% | 48% | 36% | 42% |

The motion is harmonic, so the peaks are symmetric. These values have no error bar of their own. With the force constants interpolated between the supercell's own wave vectors, S1 has imaginary modes down to 0.09i THz, which are left out of any sum that meets them. At q = (0, 0, 1/4) in the conventional cell's reciprocal axes, interpolation gives 0.09i THz, and a supercell that holds that wave vector gives 0.19 THz. So that mode is an artefact of the interpolation. In S1 43% of the rms force at 600 K isn't harmonic, so its values at that temperature and above are rough. No separate long-range electric term is added to the phonons, so the splitting of longitudinal from transverse optical modes is missing at Γ and rough near it.
